# Raman spectra of a single crystal: Ca2Sn5I2O6, polymorph S1

The nominal charges in Ca2Sn5I2O6 are Ca +2, Sn +2, I -1 and O -2.

The modes are from r²SCAN+rVV10, and the response to a field from r²SCAN, in our DFT code.

A single crystal shows a mode's Raman tensor entry by entry. With the laser polarised along i and the analyser along j, a line's area goes as the square of the entry ij, summed over a degenerate mode's partners, times (ν₀ − ν)⁴ (n + 1)/ν, as in a powder. The tensors are those calculated for the Raman spectrum, in the Cartesian axes of the relaxed cell, and are printed in its log.

The largest area is that of the mode at 19 cm⁻¹ (Ag) in the geometry zz, where the squared entry is 0.8719 Å⁴/amu. With that as 100, at 532 nm and 300 K, the areas are:

| cm⁻¹ | Symmetry | xx | yy | zz | yz | xz | xy |
| --- | --- | --- | --- | --- | --- | --- | --- |
| 19.4 | Ag | 21.7 | 1.9 | 100.0 | 0.7 | 56.3 | 1.7 |
| 41.7 | Ag | 5.5 | 3.5 | 19.7 | 0.3 | 6.4 | 0.1 |
| 42.3 | Ag | 8.5 | 0.2 | 27.9 | 5.0 | 1.4 | 3.9 |
| 54.9 | Ag | 0.0 | 1.6 | 0.4 | 3.3 | 0.0 | 0.5 |
| 57.2 | Ag | 11.7 | 0.3 | 0.4 | 1.1 | 9.7 | 9.0 |
| 59.7 | Ag | 41.4 | 0.8 | 12.5 | 0.2 | 1.1 | 2.8 |
| 63.1 | Ag | 17.0 | 2.5 | 0.1 | 0.0 | 5.1 | 1.9 |
| 78.7 | Ag | 39.5 | 0.1 | 7.3 | 0.5 | 5.0 | 13.4 |
| 81.0 | Ag | 7.1 | 0.7 | 5.5 | 0.4 | 3.2 | 0.1 |
| 86.1 | Ag | 1.7 | 53.2 | 0.7 | 3.4 | 1.6 | 2.0 |
| 98.1 | Ag | 1.1 | 0.0 | 1.2 | 2.5 | 1.6 | 0.1 |
| 98.9 | Ag | 0.6 | 0.0 | 4.3 | 0.4 | 0.5 | 1.3 |
| 100.6 | Ag | 0.1 | 1.4 | 11.3 | 4.3 | 1.0 | 1.0 |
| 107.1 | Ag | 8.7 | 0.3 | 0.2 | 0.2 | 0.0 | 1.5 |
| 110.1 | Ag | 14.0 | 9.0 | 3.5 | 0.1 | 0.0 | 1.5 |
| 113.8 | Ag | 14.4 | 6.1 | 92.2 | 0.1 | 0.3 | 0.1 |
| 120.9 | Ag | 12.4 | 0.8 | 52.9 | 4.4 | 0.3 | 0.2 |
| 128.4 | Ag | 0.0 | 12.7 | 0.3 | 0.5 | 2.7 | 0.0 |
| 136.8 | Ag | 10.0 | 7.4 | 2.1 | 0.0 | 1.4 | 1.1 |
| 155.9 | Ag | 1.5 | 1.3 | 1.1 | 0.1 | 1.3 | 0.7 |
| 170.0 | Ag | 19.0 | 9.4 | 2.1 | 0.0 | 0.1 | 0.2 |
| 187.5 | Ag | 2.8 | 0.0 | 4.4 | 0.2 | 0.7 | 0.3 |
| 202.0 | Ag | 10.9 | 8.1 | 5.3 | 0.0 | 0.1 | 0.0 |
| 217.2 | Ag | 0.0 | 1.1 | 3.7 | 0.2 | 1.9 | 0.1 |
| 236.2 | Ag | 0.1 | 0.8 | 3.4 | 0.2 | 0.1 | 0.0 |
| 266.0 | Ag | 2.2 | 0.1 | 4.0 | 0.0 | 0.5 | 0.4 |
| 274.2 | Ag | 1.3 | 0.9 | 6.9 | 0.0 | 0.1 | 0.1 |
| 311.9 | Ag | 1.0 | 0.2 | 0.5 | 0.0 | 0.0 | 0.2 |
| 322.7 | Ag | 11.3 | 1.5 | 0.1 | 0.0 | 0.1 | 1.6 |
| 355.4 | Ag | 2.3 | 0.1 | 0.4 | 0.2 | 0.4 | 0.0 |
| 359.1 | Ag | 7.8 | 0.8 | 0.1 | 0.2 | 0.0 | 0.0 |
| 370.7 | Ag | 9.0 | 1.0 | 0.0 | 0.2 | 0.5 | 0.1 |
| 380.6 | Ag | 1.1 | 1.4 | 0.3 | 0.1 | 0.4 | 0.6 |
| 401.2 | Ag | 3.8 | 0.2 | 0.0 | 0.0 | 0.0 | 0.1 |
| 433.2 | Ag | 0.0 | 0.9 | 0.1 | 0.0 | 0.4 | 0.1 |
| 450.0 | Ag | 0.3 | 0.0 | 0.6 | 0.1 | 0.1 | 0.4 |
| 476.2 | Ag | 8.4 | 2.8 | 7.4 | 0.1 | 0.0 | 0.2 |
| 499.9 | Ag | 20.2 | 7.8 | 4.6 | 0.0 | 0.7 | 0.4 |
| 528.7 | Ag | 6.4 | 0.3 | 5.0 | 0.0 | 0.9 | 0.1 |
| 560.1 | Ag | 0.0 | 0.1 | 2.0 | 0.4 | 0.1 | 0.0 |
| 569.7 | Ag | 9.1 | 2.4 | 0.1 | 0.0 | 0.2 | 0.1 |
| 701.8 | Ag | 6.9 | 1.9 | 8.6 | 0.0 | 0.5 | 0.9 |

The Raman tensors are static ones, which hold for a laser well below the crystal's electronic transitions. On its k-mesh, r²SCAN+rVV10 gives a gap of 1.95 eV and a smallest direct gap of 1.96 eV. The r²SCAN run for the field gives a gap of 1.98 eV on its own mesh. The laser's 2.33 eV is above every gap calculated here, so the crystal is likely to absorb the light and scatter it resonantly.

These gaps are only a guide to where absorption starts, since semilocal functionals tend to make gaps too small, a k-mesh can miss the band edges, and excitons are left out. The modes' frequencies and symmetries don't depend on the laser, but the strengths are those of scattering far from resonance, and a spectrum measured with this laser may have different ones.

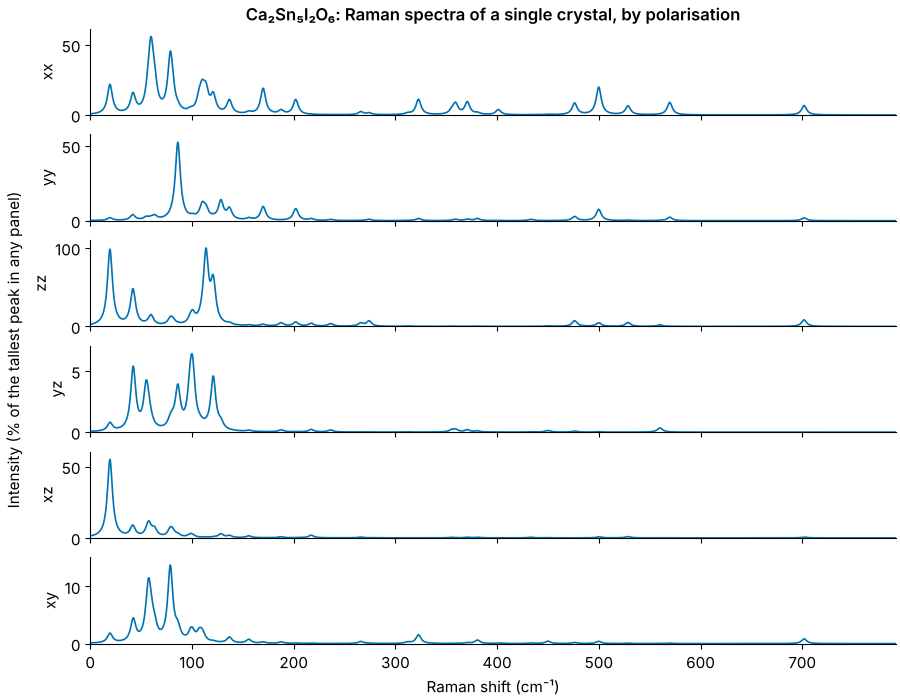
The Raman spectra of a single crystal of polymorph S1 of Ca2Sn5I2O6 at 532 nm and 300 K, with resonance left out. Each panel's two letters are the Cartesian axes along which the incoming and the scattered light are polarised, and each has its own scale. Lines are drawn 6 cm⁻¹ wide.
